# Inelastic neutron scattering: KRbAgSn3F9, polymorph S544

The nominal charges in KRbAgSn3F9 are K +1, Rb +1, Ag +1, Sn +2 and F -1.

The phonons here are calculated in the learned interatomic potential that was used for the structure search.

A neutron that creates a phonon loses that phonon's energy, so the scattering at each momentum transfer Q maps the spectrum. For one mode of angular frequency ω and eigenvector e, the strength is |Σ b·exp(−Q·U·Q/2)·(Q·e)/√m|²·(n + 1)·ħ/(2ω). Σ runs over the primitive cell's N atoms, b is the natural element's coherent scattering length in pymatgen's table, U the atom's mean square displacement, m its mass and n the mode's occupation. The dynamical matrix is taken at Q with the atoms' positions in its phases, so e already holds the phase factor through which the atoms interfere. S(Q, E) is the sum of the strengths in an energy bin, averaged over the directions of Q, and divided by N and by the bin's width. Modes under 0.1 THz are left out.

## Polymorph S544

The phonons are the learned potential's, from a supercell of 2370 atoms. In each of 40 shells of Q, 0.25 1/Å thick, 100 vectors were drawn at random. The table gives S(Q, E) in thousandths of fm² per meV and atom, averaged over ranges of Q in 1/Å. Empty rows are skipped. Below the optical modes the scattering comes from few of the vectors, and is the least sure. Warming fills the low modes, but its thermal factor also weakens every one-phonon line, so the warm spectrum can lie under the cold one at high energies.

| Energy (meV) | 20 K, Q 0 to 2 | 20 K, Q 2 to 4 | 20 K, Q 4 to 6 | 20 K, Q 6 to 8 | 20 K, Q 8 to 10 | 300 K, Q 2 to 10 |
| --- | --- | --- | --- | --- | --- | --- |
| 0.0 to 1.8 | 8.0 | 88.0 | 187.2 | 361.0 | 425.7 | 574.7 |
| 1.8 to 3.6 | 11.4 | 124.6 | 293.8 | 464.8 | 602.1 | 495.2 |
| 3.6 to 5.5 | 8.3 | 86.1 | 201.5 | 355.1 | 418.0 | 339.7 |
| 5.5 to 7.3 | 8.7 | 78.7 | 179.7 | 321.3 | 414.7 | 255.2 |
| 7.3 to 9.1 | 2.8 | 32.2 | 68.0 | 129.4 | 177.9 | 101.1 |
| 9.1 to 10.9 | 6.3 | 63.9 | 154.3 | 267.9 | 344.6 | 180.5 |
| 10.9 to 12.8 | 6.5 | 62.5 | 145.4 | 253.9 | 320.6 | 140.4 |
| 12.8 to 14.6 | 3.4 | 34.6 | 82.0 | 134.4 | 178.8 | 74.1 |
| 14.6 to 16.4 | 3.6 | 36.5 | 89.1 | 148.9 | 188.2 | 77.0 |
| 16.4 to 18.2 | 2.8 | 26.0 | 66.2 | 109.0 | 149.1 | 57.6 |
| 18.2 to 20.0 | 2.1 | 18.0 | 43.0 | 71.4 | 100.2 | 38.7 |
| 20.0 to 21.9 | 2.6 | 17.3 | 42.9 | 74.8 | 104.5 | 34.2 |
| 21.9 to 23.7 | 3.3 | 23.4 | 53.9 | 87.1 | 116.5 | 32.5 |
| 23.7 to 25.5 | 3.6 | 20.5 | 52.3 | 83.5 | 114.2 | 33.4 |
| 25.5 to 27.3 | 4.2 | 23.1 | 54.9 | 79.8 | 110.5 | 23.0 |
| 27.3 to 29.1 | 3.3 | 16.7 | 37.6 | 61.7 | 83.2 | 18.1 |
| 29.1 to 31.0 | 2.7 | 15.0 | 35.7 | 60.7 | 79.6 | 24.3 |
| 31.0 to 32.8 | 2.7 | 11.0 | 27.4 | 47.9 | 65.2 | 18.4 |
| 32.8 to 34.6 | 0.6 | 2.8 | 6.9 | 12.6 | 14.8 | 4.5 |
| 34.6 to 36.4 | 1.5 | 8.5 | 18.8 | 34.1 | 46.5 | 12.6 |
| 36.4 to 38.3 | 1.2 | 6.2 | 14.2 | 25.2 | 34.7 | 9.3 |
| 38.3 to 40.1 | 0.1 | 0.8 | 1.6 | 3.3 | 4.1 | 1.1 |
| 40.1 to 41.9 | 1.2 | 3.8 | 9.3 | 16.5 | 27.5 | 6.9 |
| 41.9 to 43.7 | 0.7 | 2.9 | 6.8 | 9.6 | 14.3 | 4.2 |
| 43.7 to 45.5 | 0.4 | 1.9 | 6.2 | 9.9 | 9.8 | 3.5 |
| 45.5 to 47.4 | 0.6 | 4.5 | 11.6 | 17.1 | 25.7 | 7.1 |
| 47.4 to 49.2 | 0.3 | 3.9 | 9.5 | 15.1 | 23.2 | 6.0 |
| 51.0 to 52.8 | 0.6 | 3.8 | 9.9 | 15.4 | 20.4 | 1.9 |
| 52.8 to 54.7 | 0.9 | 6.4 | 16.5 | 23.0 | 30.8 | 3.3 |
| 54.7 to 56.5 | 0.2 | 1.8 | 4.8 | 7.4 | 9.3 | 1.1 |
| 56.5 to 58.3 | 0.2 | 0.6 | 1.7 | 2.6 | 3.4 | 0.4 |
| 58.3 to 60.1 | 1.1 | 4.4 | 12.3 | 18.1 | 25.5 | 3.3 |
| 60.1 to 61.9 | 0.7 | 5.8 | 15.9 | 26.7 | 38.5 | 9.3 |
| 61.9 to 63.8 | 0.6 | 4.1 | 11.2 | 17.8 | 25.6 | 6.3 |
| 63.8 to 65.6 | 0.9 | 3.7 | 9.7 | 16.9 | 24.1 | 5.7 |
| 65.6 to 67.4 | 1.0 | 3.6 | 9.2 | 16.0 | 24.9 | 5.5 |
| 67.4 to 69.2 | 0.6 | 2.6 | 6.6 | 12.2 | 17.8 | 3.9 |
| 69.2 to 71.0 | 0.1 | 0.3 | 1.1 | 1.8 | 2.6 | 0.6 |

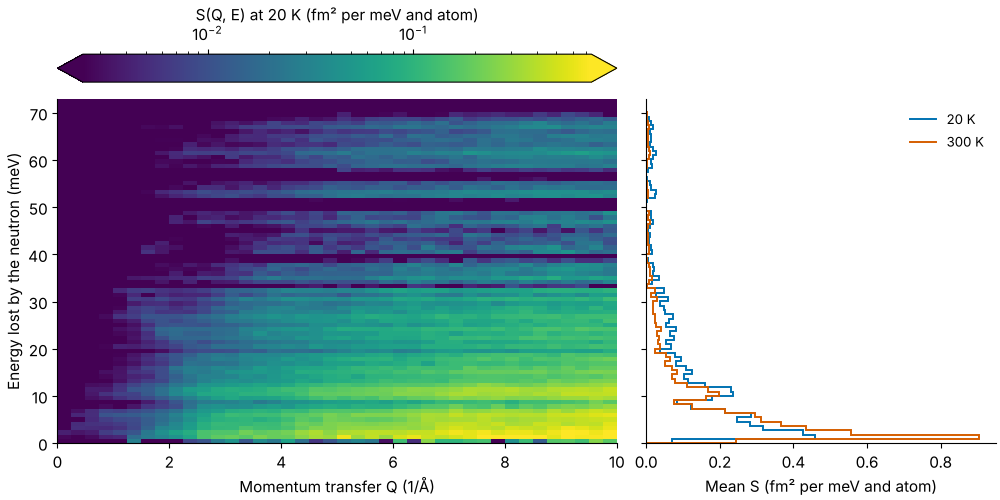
The coherent one-phonon scattering by a powder of S544 at 20 K (left, on a logarithmic scale), and its mean over Q from 2 to 10 1/Å at two temperatures (right). The speckle comes from sampling 100 vectors in each shell of Q.

These are the peaks of the mean spectrum at 20 K. A peak is a bin, 0.91 meV wide, that stands over three combined standard errors above the dip between it and any higher one. The search starts after the first bin that lies wholly above 0.1 THz, and at most the ten highest are listed. The spectrum is highest at 1.4 meV, with S = 0.4598 ±0.0160, but that bin doesn't pass this test, so the table omits it.

| Energy (meV) | THz | S (fm² per meV and atom) | Standard error of S over ten batches of directions |
| --- | --- | --- | --- |
| 5.9 | 1.43 | 0.2838 | ±0.0029 |
| 10.5 | 2.53 | 0.2361 | ±0.0034 |
| 15.0 | 3.63 | 0.1244 | ±0.0016 |
| 17.8 | 4.29 | 0.0944 | ±0.0022 |
| 20.5 | 4.96 | 0.0663 | ±0.0019 |
| 22.3 | 5.40 | 0.0759 | ±0.0013 |
| 24.1 | 5.84 | 0.0815 | ±0.0009 |
| 26.9 | 6.50 | 0.0727 | ±0.0008 |
| 30.5 | 7.38 | 0.0588 | ±0.0009 |
| 32.3 | 7.82 | 0.0481 | ±0.0012 |

## Limits

As a test, six supercells were drawn from the harmonic phonons' own distribution of displacements, with zero-point motion. This is the rms force that the harmonic constants miss in them, as a share of the whole, at the first of 100, 300 and 600 K where it passes 40%. The test's supercell is smaller than the phonons', and has harmonic constants of its own. A large share need not shift an element's mean frequency much.

| T (K) | All atoms of S544 | F | K | Rb | Ag | Sn |
| --- | --- | --- | --- | --- | --- | --- |
| 100 | 33% | 33% | 27% | 30% | 62% | 29% |
| 300 | 78% | 79% | 39% | 54% | 95% | 50% |

The bars cover the sampling alone. Incoherent scattering, absorption, scattering by several phonons and the modes' widths are left out, as is which Q and E an instrument can reach. For these phonons DFT's structure of S544 was relaxed afresh in the learned potential, which changed it by 1.5% in volume and up to 0.33 Å in an atom's place. The phonons are those of the result, which can differ from the search's structure too. With the force constants interpolated between the supercell's own wave vectors, S544 has imaginary modes down to 0.06i THz, which are left out of any sum that meets them. At q = (−5/19, −9/19, 2/19) in the conventional cell's reciprocal axes, interpolation gives 0.06i THz, and a supercell that holds that wave vector gives 0.35 THz. So that mode is an artefact of the interpolation. In S544 78% of the rms force at 300 K isn't harmonic, so its values at that temperature and above are rough. For Ag in S544 62% of the rms force isn't harmonic at 100 K, so that element's motion is rough from there. No separate long-range electric term is added to the phonons, so the splitting of longitudinal from transverse optical modes is missing at Γ and rough near it.
